# The search for the structures of Fr5Hg

Fr5Hg is treated as an alloy, with no charges. A search relaxed 13213 starts, in cells of up to 60 atoms, and found 1203 distinct states, numbered from the lowest. These energies come from the open learned potential PET-MAD (pet-mad-s v1.6.0), an open potential that learned r²SCAN, not from DFT, and are for static structures at zero pressure. They are in meV per atom above the lowest state. A structure is given by its space group, its conventional cell in Å and degrees, and one atom of each site, with its Wyckoff position and fractional coordinates. Wave vectors and meshes refer to the primitive cell that was calculated, which isn't always the one printed. An atom's neighbours are those within 1.2 times the distance of its nearest, with each distance scaled by the two atoms' covalent radii, and any within the sum of those radii.

## The course of the search

Of the states, 8 lie within 5 meV/atom of the lowest, 52 within 10, 447 within 25, 755 within 50 and 1200 within 100. After the first search, 3 more lineages each began from starts of their own, and then all were merged. Before the merger the first search ended at +1.8 meV/atom, and the others at +6.6, +10.3 and +2.2. No start reached the lowest state directly: it came from changing or reordering another, so a lower state may well exist. Within 50 meV/atom of it, starts reached 755 states, 389 of them only once and 76 twice. By the Chao1 estimate about 980 more in that range were missed.

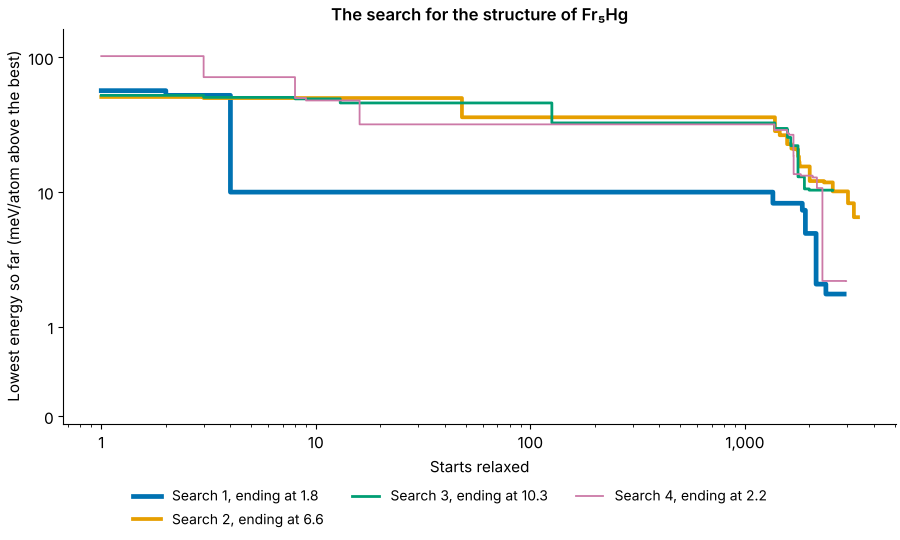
The lowest energy against the number of starts in 4 independent searches, which ended at 1.8, 6.6, 10.3 and 2.2 meV/atom above the lowest state. The curves use each state's final energy, so a curve can fall below the end that its search recorded. They were then merged, and 1,320 more starts, not shown, lowered it by 1.8 meV/atom. The energy axis is linear up to 1 meV/atom and logarithmic above.

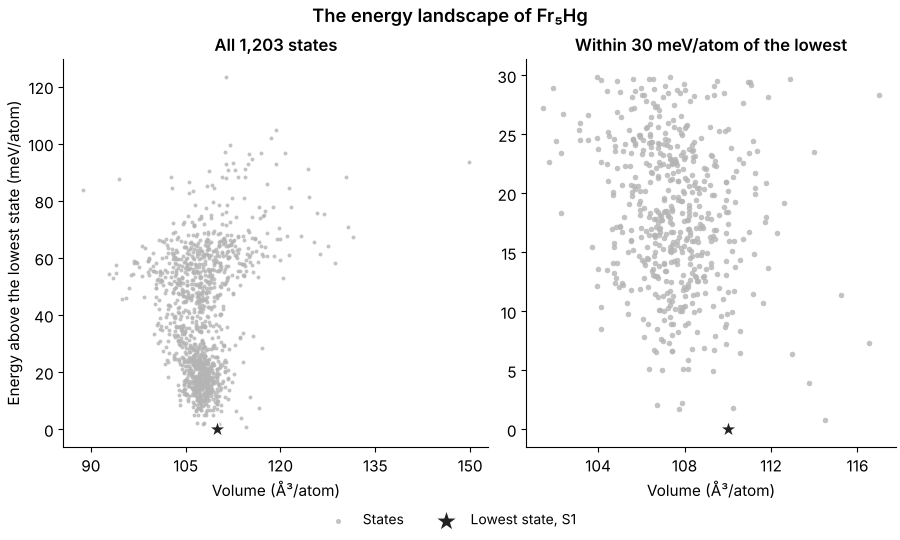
The energy and volume of the 1,203 states that the search relaxed fully, of which 522 lie within 30 meV/atom of the lowest. The lowest, S1, has space group P1 and 110.03 Å³/atom. Only the lower starts were followed to the end, so high states are under-counted.

## The low-lying structures

S1, with 48 atoms in the cell that was calculated:
P1; a 5.305, b 21.733, c 46.128, α 87.1, β 87.2, γ 84.4
Fr 0.965 0.551 0.999
Fr 0.880 0.815 0.005
Fr 0.373 0.681 0.904
Fr 0.598 0.927 0.902
Fr 0.036 0.808 0.802
Fr 0.817 0.563 0.802
Fr 0.723 0.938 0.703
Fr 0.487 0.690 0.699
Fr 0.900 0.569 0.601
Fr 0.172 0.823 0.601
Fr 0.579 0.707 0.503
Fr 0.832 0.957 0.500
Fr 0.226 0.838 0.401
Fr 0.932 0.583 0.415
Fr 0.417 0.037 0.285
Fr 0.034 0.839 0.281
Fr 0.580 0.693 0.223
Fr 0.199 0.491 0.203
Fr 0.065 0.873 0.165
Fr 0.792 0.653 0.114
Fr 0.168 0.056 0.001
Fr 0.456 0.296 0.001
Fr 0.865 0.179 0.901
Fr 0.112 0.430 0.899
Fr 0.558 0.310 0.802
Fr 0.279 0.057 0.803
Fr 0.240 0.441 0.702
Fr 0.975 0.187 0.705
Fr 0.402 0.069 0.604
Fr 0.643 0.318 0.604
Fr 0.056 0.203 0.504
Fr 0.291 0.451 0.504
Fr 0.700 0.341 0.404
Fr 0.498 0.096 0.399
Fr 0.195 0.444 0.308
Fr 0.802 0.240 0.295
Fr 0.839 0.276 0.193
Fr 0.445 0.070 0.180
Fr 0.666 0.427 0.095
Fr 0.571 0.650 0.322
Hg 0.639 0.536 0.260
Hg 0.511 0.911 0.225
Hg 0.101 0.602 0.267
Hg 0.975 0.980 0.229
Hg 0.894 0.121 0.236
Hg 0.277 0.329 0.247
Hg 0.359 0.190 0.240
Hg 0.741 0.399 0.251
Fr has 0 to 10 neighbours at 3.74–5.20 Å (uncounted ones from 4.72); Hg has 7 to 9 neighbours at 3.00–4.06 Å (uncounted ones from 3.04).
Volume 110.03 Å³/atom. Energy 0.0 meV/atom.

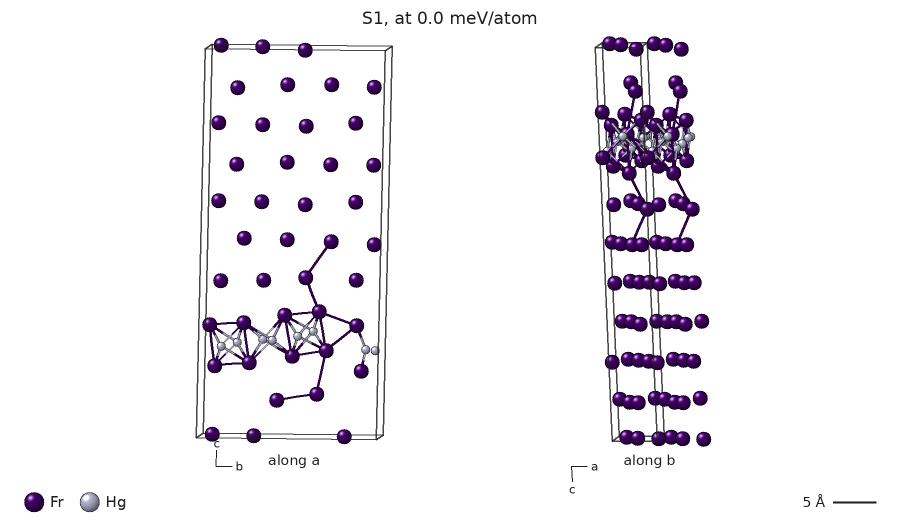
S1, at 0.0 meV/atom, seen along a (left) and along b (right), with its conventional cell outlined.

S2, with 48 atoms in the cell that was calculated:
P1; a 5.321, b 21.903, c 47.455, α 88.9, β 87.5, γ 84.1
Fr 0.131 0.475 0.987
Fr 0.201 0.202 0.985
Fr 0.811 0.346 0.890
Fr 0.568 0.097 0.888
Fr 0.248 0.222 0.793
Fr 0.485 0.470 0.793
Fr 0.681 0.098 0.696
Fr 0.918 0.346 0.696
Fr 0.825 0.720 0.600
Fr 0.569 0.468 0.597
Fr 0.241 0.598 0.502
Fr 0.990 0.346 0.498
Fr 0.658 0.478 0.402
Fr 0.948 0.734 0.413
Fr 0.891 0.275 0.300
Fr 0.292 0.480 0.291
Fr 0.692 0.644 0.220
Fr 0.098 0.852 0.210
Fr 0.340 0.452 0.184
Fr 0.923 0.349 0.087
Fr 0.906 0.964 0.983
Fr 0.615 0.727 0.984
Fr 0.311 0.846 0.886
Fr 0.078 0.598 0.886
Fr 0.740 0.720 0.789
Fr 0.995 0.971 0.791
Fr 0.148 0.592 0.695
Fr 0.419 0.846 0.694
Fr 0.352 0.224 0.599
Fr 0.104 0.974 0.600
Fr 0.772 0.102 0.504
Fr 0.512 0.851 0.507
Fr 0.181 0.981 0.413
Fr 0.390 0.224 0.401
Fr 0.050 0.866 0.312
Fr 0.468 0.071 0.306
Fr 0.514 0.058 0.204
Fr 0.932 0.260 0.198
Fr 0.326 0.600 0.081
Fr 0.626 0.670 0.321
Hg 0.608 0.789 0.264
Hg 0.850 0.405 0.242
Hg 0.135 0.723 0.267
Hg 0.380 0.340 0.246
Hg 0.439 0.201 0.252
Hg 0.022 0.996 0.258
Hg 0.967 0.133 0.254
Hg 0.549 0.927 0.260
Fr has 0 to 11 neighbours at 3.72–5.20 Å; Hg has 6 to 9 neighbours at 2.99–4.01 Å (uncounted ones from 3.02).
Volume 114.49 Å³/atom. Energy +0.8 meV/atom.

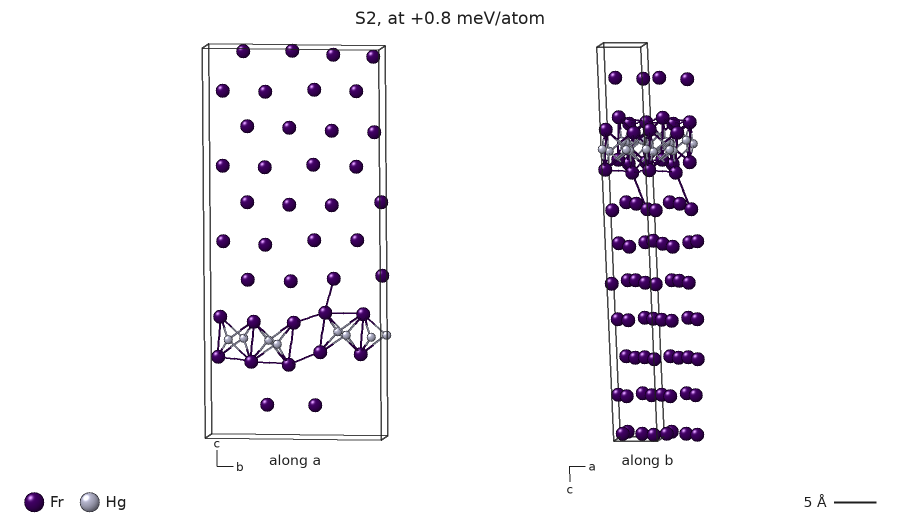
S2, at +0.8 meV/atom, seen along a (left) and along b (right), with its conventional cell outlined.

S3, with 48 atoms in the cell that was calculated:
P1; a 5.340, b 21.615, c 45.042, α 87.6, β 89.0, γ 84.7
Fr 0.454 0.533 0.001
Fr 0.740 0.785 0.023
Fr 0.157 0.673 0.914
Fr 0.348 0.914 0.915
Fr 0.763 0.802 0.809
Fr 0.505 0.550 0.804
Fr 0.376 0.931 0.704
Fr 0.163 0.688 0.704
Fr 0.534 0.567 0.605
Fr 0.793 0.820 0.599
Fr 0.171 0.700 0.501
Fr 0.425 0.950 0.494
Fr 0.881 0.847 0.381
Fr 0.539 0.582 0.407
Fr 0.776 0.037 0.276
Fr 0.362 0.849 0.266
Fr 0.988 0.702 0.207
Fr 0.588 0.490 0.197
Fr 0.313 0.889 0.133
Fr 0.070 0.618 0.107
Fr 0.899 0.023 0.025
Fr 0.163 0.276 0.001
Fr 0.507 0.148 0.914
Fr 0.839 0.412 0.903
Fr 0.227 0.295 0.804
Fr 0.959 0.042 0.808
Fr 0.879 0.432 0.705
Fr 0.595 0.175 0.706
Fr 0.004 0.062 0.601
Fr 0.247 0.311 0.606
Fr 0.651 0.196 0.501
Fr 0.904 0.446 0.508
Fr 0.309 0.335 0.405
Fr 0.069 0.088 0.393
Fr 0.579 0.458 0.301
Fr 0.170 0.248 0.292
Fr 0.173 0.285 0.187
Fr 0.764 0.086 0.170
Fr 0.661 0.380 0.089
Fr 0.984 0.661 0.311
Hg 0.052 0.546 0.251
Hg 0.830 0.923 0.210
Hg 0.522 0.613 0.255
Hg 0.301 0.990 0.214
Hg 0.241 0.127 0.230
Hg 0.643 0.336 0.243
Hg 0.708 0.197 0.235
Hg 0.114 0.405 0.246
Fr has 0 to 10 neighbours at 3.71–5.19 Å (uncounted ones from 4.78); Hg has 6 or 8 neighbours at 3.02–4.57 Å (uncounted ones from 3.02).
Volume 107.72 Å³/atom. Energy +1.7 meV/atom.

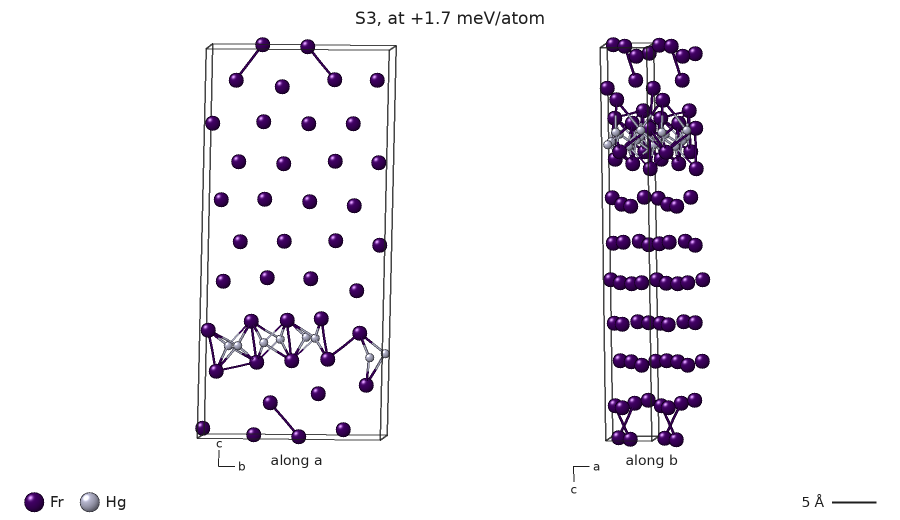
S3, at +1.7 meV/atom, seen along a (left) and along b (right), with its conventional cell outlined.

S4, with 48 atoms in the cell that was calculated:
P1; a 5.317, b 21.714, c 46.126, α 92.1, β 92.1, γ 95.6
Fr 0.009 0.551 0.003
Fr 0.162 0.812 0.997
Fr 0.749 0.682 0.100
Fr 0.518 0.929 0.098
Fr 0.158 0.813 0.200
Fr 0.397 0.565 0.202
Fr 0.562 0.941 0.299
Fr 0.790 0.695 0.301
Fr 0.446 0.572 0.399
Fr 0.187 0.825 0.402
Fr 0.844 0.701 0.499
Fr 0.599 0.952 0.505
Fr 0.266 0.829 0.603
Fr 0.540 0.574 0.591
Fr 0.376 0.042 0.713
Fr 0.748 0.846 0.715
Fr 0.195 0.700 0.781
Fr 0.610 0.490 0.800
Fr 0.789 0.873 0.833
Fr 0.097 0.655 0.887
Fr 0.850 0.054 0.001
Fr 0.534 0.295 0.003
Fr 0.249 0.182 0.101
Fr 0.015 0.430 0.105
Fr 0.675 0.310 0.203
Fr 0.923 0.060 0.198
Fr 0.058 0.442 0.300
Fr 0.339 0.187 0.300
Fr 0.980 0.067 0.400
Fr 0.727 0.317 0.397
Fr 0.372 0.198 0.498
Fr 0.120 0.447 0.493
Fr 0.758 0.330 0.593
Fr 0.981 0.086 0.604
Fr 0.557 0.453 0.695
Fr 0.964 0.247 0.703
Fr 0.007 0.278 0.808
Fr 0.411 0.072 0.817
Fr 0.238 0.427 0.908
Fr 0.131 0.648 0.683
Hg 0.113 0.540 0.744
Hg 0.318 0.917 0.771
Hg 0.638 0.606 0.739
Hg 0.854 0.984 0.769
Hg 0.926 0.124 0.762
Hg 0.523 0.333 0.753
Hg 0.456 0.194 0.759
Hg 0.053 0.402 0.751
Fr has 0 to 10 neighbours at 3.73–5.18 Å (uncounted ones from 4.73); Hg has 6 to 9 neighbours at 2.99–4.13 Å (uncounted ones from 3.02).
Volume 110.25 Å³/atom. Energy +1.8 meV/atom.

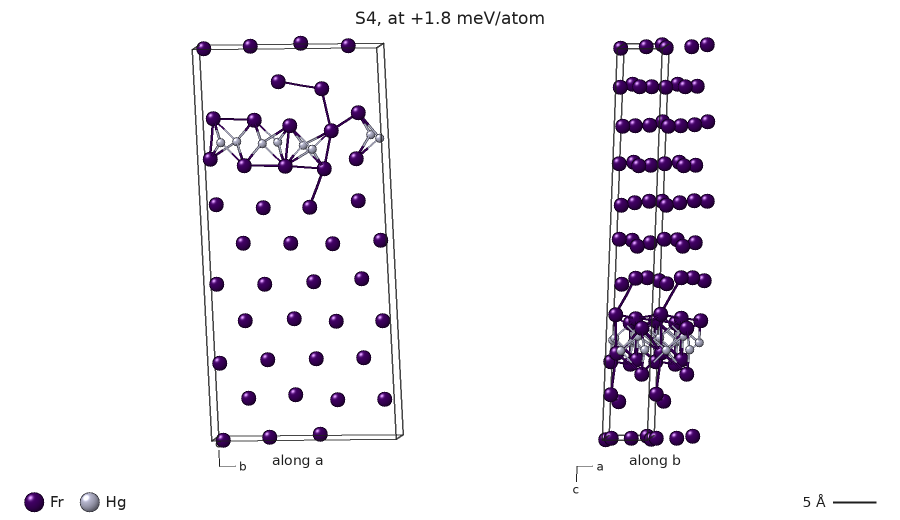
S4, at +1.8 meV/atom, seen along a (left) and along b (right), with its conventional cell outlined.

S5, with 48 atoms in the cell that was calculated:
P1; a 5.324, b 20.178, c 48.450, α 80.2, β 87.4, γ 89.2
Fr 0.435 0.461 0.005
Fr 0.176 0.210 0.003
Fr 0.361 0.875 0.903
Fr 0.112 0.625 0.904
Fr 0.786 0.787 0.803
Fr 0.038 0.037 0.802
Fr 0.213 0.699 0.702
Fr 0.464 0.949 0.702
Fr 0.141 0.113 0.601
Fr 0.889 0.863 0.601
Fr 0.563 0.026 0.501
Fr 0.319 0.778 0.500
Fr 0.992 0.942 0.399
Fr 0.225 0.190 0.400
Fr 0.483 0.350 0.297
Fr 0.989 0.117 0.296
Fr 0.045 0.141 0.200
Fr 0.506 0.405 0.200
Fr 0.504 0.049 0.105
Fr 0.738 0.295 0.103
Fr 0.936 0.962 0.004
Fr 0.690 0.713 0.005
Fr 0.862 0.374 0.904
Fr 0.609 0.124 0.903
Fr 0.290 0.288 0.803
Fr 0.538 0.537 0.803
Fr 0.718 0.200 0.702
Fr 0.966 0.450 0.702
Fr 0.640 0.613 0.601
Fr 0.393 0.364 0.600
Fr 0.067 0.528 0.499
Fr 0.812 0.276 0.500
Fr 0.474 0.441 0.399
Fr 0.760 0.696 0.400
Fr 0.455 0.851 0.304
Fr 0.988 0.584 0.304
Fr 0.015 0.640 0.207
Fr 0.514 0.876 0.209
Fr 0.017 0.549 0.105
Fr 0.271 0.801 0.105
Hg 0.004 0.961 0.254
Hg 0.507 0.033 0.251
Hg 0.513 0.221 0.247
Hg 0.006 0.296 0.247
Hg 0.001 0.456 0.251
Hg 0.502 0.533 0.253
Hg 0.499 0.695 0.258
Hg 0.995 0.770 0.258
Fr has 0 to 7 neighbours at 3.83–5.19 Å (uncounted ones from 4.14); Hg has 7 or 8 neighbours at 3.00–4.16 Å (uncounted ones from 3.13).
Volume 106.73 Å³/atom. Energy +2.1 meV/atom.

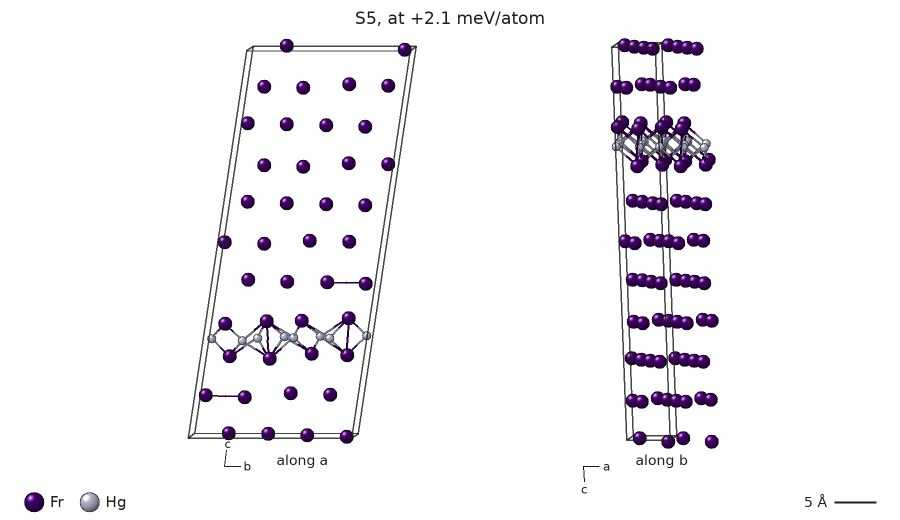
S5, at +2.1 meV/atom, seen along a (left) and along b (right), with its conventional cell outlined.

S6, with 24 atoms in the cell that was calculated:
P1; a 5.348, b 10.654, c 46.488, α 93.8, β 91.5, γ 101.4
Fr 0.130 0.232 0.646
Fr 0.246 0.964 0.739
Fr 0.044 0.253 0.837
Fr 0.320 0.039 0.939
Fr 0.099 0.322 0.040
Fr 0.383 0.109 0.142
Fr 0.162 0.400 0.243
Fr 0.426 0.183 0.343
Fr 0.731 0.552 0.528
Fr 0.126 0.406 0.438
Fr 0.559 0.103 0.558
Fr 0.314 0.695 0.627
Fr 0.759 0.469 0.736
Fr 0.531 0.749 0.838
Fr 0.816 0.537 0.939
Fr 0.603 0.823 0.040
Fr 0.881 0.609 0.141
Fr 0.655 0.898 0.243
Fr 0.941 0.689 0.344
Fr 0.984 0.957 0.458
Hg 0.114 0.274 0.512
Hg 0.702 0.424 0.604
Hg 0.588 0.229 0.484
Hg 0.178 0.381 0.575
Fr has 0 to 9 neighbours at 3.76–5.18 Å; Hg has 8 or 9 neighbours at 2.99–4.05 Å.
Volume 107.87 Å³/atom. Energy +2.2 meV/atom.

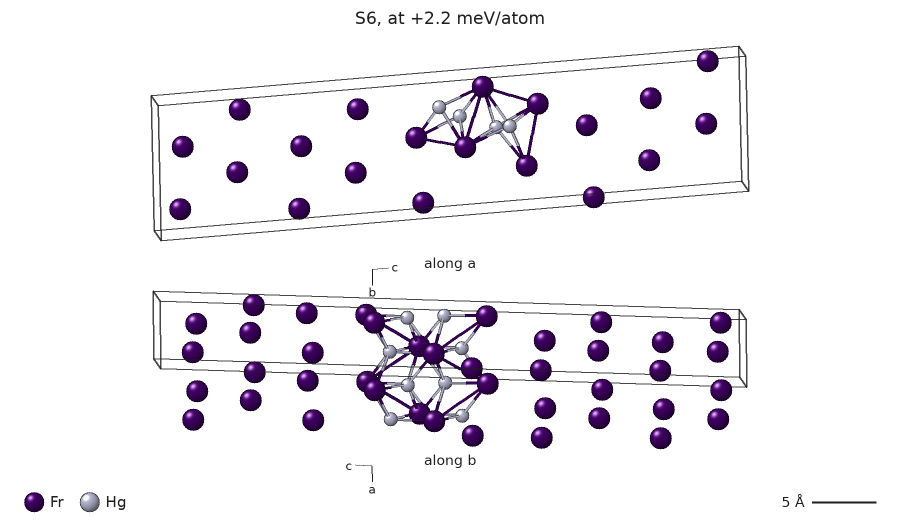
S6, at +2.2 meV/atom, seen along a (above) and along b (below), with its conventional cell outlined.

S7, with 48 atoms in the cell that was calculated:
P1; a 5.323, b 21.968, c 46.993, α 88.9, β 87.6, γ 84.0
Fr 0.153 0.474 0.991
Fr 0.183 0.203 0.987
Fr 0.811 0.346 0.892
Fr 0.554 0.094 0.890
Fr 0.239 0.221 0.794
Fr 0.480 0.469 0.795
Fr 0.672 0.097 0.696
Fr 0.912 0.346 0.697
Fr 0.817 0.721 0.600
Fr 0.557 0.470 0.597
Fr 0.671 0.840 0.100
Fr 0.991 0.350 0.499
Fr 0.672 0.479 0.402
Fr 0.962 0.734 0.415
Fr 0.896 0.274 0.298
Fr 0.301 0.480 0.290
Fr 0.700 0.644 0.219
Fr 0.114 0.852 0.207
Fr 0.335 0.450 0.183
Fr 0.901 0.351 0.085
Fr 0.873 0.968 0.987
Fr 0.647 0.721 0.985
Fr 0.317 0.846 0.888
Fr 0.076 0.598 0.888
Fr 0.740 0.720 0.791
Fr 0.990 0.970 0.791
Fr 0.142 0.592 0.696
Fr 0.410 0.846 0.694
Fr 0.342 0.225 0.600
Fr 0.088 0.975 0.599
Fr 0.762 0.104 0.504
Fr 0.486 0.853 0.506
Fr 0.185 0.980 0.412
Fr 0.396 0.223 0.401
Fr 0.062 0.866 0.310
Fr 0.476 0.070 0.305
Fr 0.523 0.058 0.202
Fr 0.933 0.259 0.196
Fr 0.357 0.602 0.084
Fr 0.635 0.672 0.320
Hg 0.620 0.789 0.261
Hg 0.852 0.404 0.241
Hg 0.146 0.723 0.265
Hg 0.382 0.339 0.245
Hg 0.444 0.200 0.250
Hg 0.032 0.995 0.256
Hg 0.973 0.132 0.252
Hg 0.562 0.927 0.257
Fr has 0 to 11 neighbours at 3.73–5.20 Å; Hg has 7 to 9 neighbours at 2.99–4.01 Å (uncounted ones from 3.03).
Volume 113.75 Å³/atom. Energy +3.9 meV/atom.

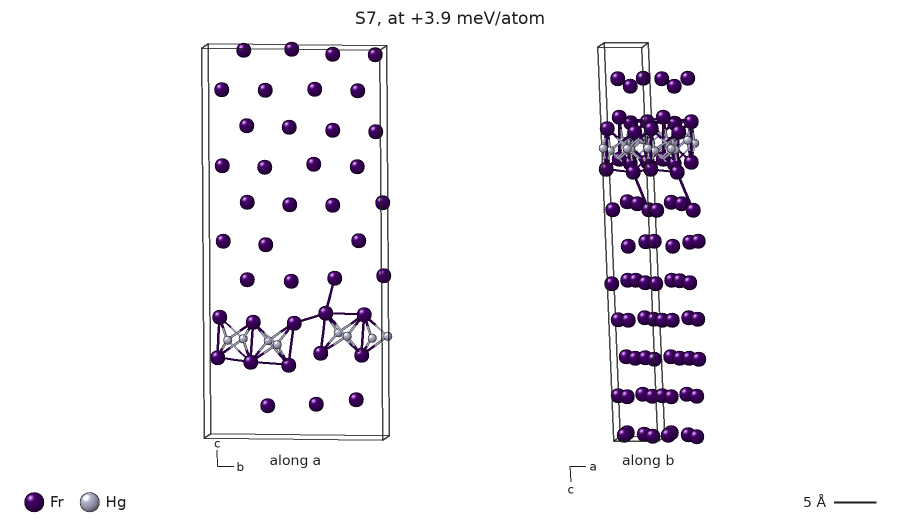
S7, at +3.9 meV/atom, seen along a (left) and along b (right), with its conventional cell outlined.

S8, with 48 atoms in the cell that was calculated:
P1; a 5.335, b 21.440, c 46.070, α 87.8, β 89.0, γ 85.2
Fr 0.483 0.544 0.003
Fr 0.711 0.789 0.005
Fr 0.126 0.673 0.903
Fr 0.362 0.920 0.906
Fr 0.779 0.802 0.803
Fr 0.532 0.553 0.802
Fr 0.425 0.931 0.703
Fr 0.187 0.683 0.702
Fr 0.558 0.559 0.605
Fr 0.833 0.814 0.601
Fr 0.196 0.690 0.504
Fr 0.486 0.948 0.500
Fr 0.838 0.824 0.405
Fr 0.556 0.569 0.407
Fr 0.705 0.059 0.293
Fr 0.334 0.855 0.298
Fr 0.693 0.761 0.205
Fr 0.507 0.500 0.195
Fr 0.292 0.901 0.107
Fr 0.080 0.657 0.106
Fr 0.949 0.037 0.007
Fr 0.230 0.292 0.002
Fr 0.602 0.169 0.906
Fr 0.878 0.424 0.903
Fr 0.258 0.298 0.806
Fr 0.009 0.048 0.805
Fr 0.911 0.428 0.706
Fr 0.657 0.177 0.706
Fr 0.073 0.062 0.603
Fr 0.301 0.308 0.607
Fr 0.717 0.195 0.503
Fr 0.938 0.439 0.508
Fr 0.356 0.329 0.403
Fr 0.136 0.082 0.399
Fr 0.523 0.464 0.298
Fr 0.125 0.261 0.292
Fr 0.152 0.275 0.188
Fr 0.732 0.055 0.187
Fr 0.828 0.407 0.099
Fr 0.945 0.657 0.313
Hg 0.991 0.554 0.250
Hg 0.805 0.920 0.244
Hg 0.464 0.622 0.255
Hg 0.272 0.986 0.242
Hg 0.194 0.128 0.239
Hg 0.596 0.341 0.241
Hg 0.669 0.198 0.239
Hg 0.059 0.412 0.243
Fr has 0 to 10 neighbours at 3.70–5.17 Å (uncounted ones from 4.97); Hg has 5 to 9 neighbours at 2.96–4.04 Å (uncounted ones from 3.04).
Volume 109.31 Å³/atom. Energy +4.9 meV/atom.

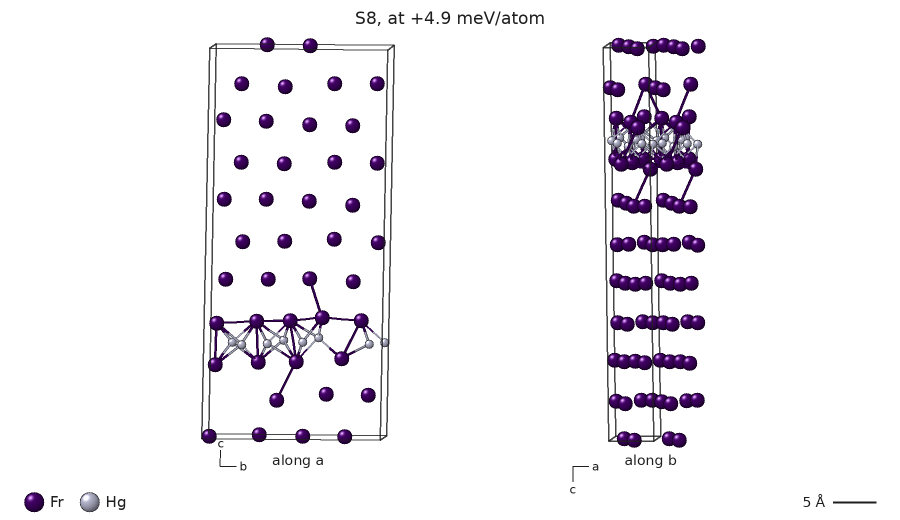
S8, at +4.9 meV/atom, seen along a (left) and along b (right), with its conventional cell outlined.

S9, with 48 atoms in the cell that was calculated:
P1; a 5.308, b 20.165, c 48.603, α 80.8, β 89.6, γ 89.5
Fr 0.078 0.967 0.002
Fr 0.821 0.715 0.003
Fr 0.968 0.381 0.901
Fr 0.714 0.130 0.901
Fr 0.351 0.294 0.801
Fr 0.600 0.544 0.800
Fr 0.724 0.205 0.702
Fr 0.982 0.458 0.700
Fr 0.252 0.784 0.497
Fr 0.611 0.621 0.598
Fr 0.973 0.528 0.500
Fr 0.362 0.370 0.603
Fr 0.288 0.284 0.500
Fr 0.373 0.441 0.398
Fr 0.788 0.361 0.300
Fr 0.320 0.613 0.299
Fr 0.320 0.641 0.204
Fr 0.836 0.878 0.199
Fr 0.181 0.553 0.103
Fr 0.437 0.806 0.102
Fr 0.576 0.466 0.003
Fr 0.331 0.218 0.001
Fr 0.456 0.878 0.902
Fr 0.210 0.629 0.902
Fr 0.842 0.792 0.801
Fr 0.088 0.041 0.802
Fr 0.232 0.708 0.699
Fr 0.474 0.956 0.700
Fr 0.109 0.120 0.601
Fr 0.868 0.873 0.598
Fr 0.520 0.038 0.498
Fr 0.619 0.692 0.400
Fr 0.895 0.949 0.397
Fr 0.149 0.198 0.395
Fr 0.820 0.850 0.296
Fr 0.305 0.091 0.295
Fr 0.309 0.140 0.200
Fr 0.791 0.403 0.203
Fr 0.700 0.058 0.101
Fr 0.929 0.302 0.102
Hg 0.327 0.786 0.249
Hg 0.814 0.543 0.252
Hg 0.824 0.708 0.250
Hg 0.307 0.467 0.252
Hg 0.303 0.291 0.251
Hg 0.819 0.022 0.247
Hg 0.807 0.217 0.250
Hg 0.324 0.947 0.247
Fr has 0 to 7 neighbours at 3.83–5.19 Å (uncounted ones from 4.20); Hg has 7 or 8 neighbours at 3.03–4.26 Å (uncounted ones from 3.11).
Volume 106.98 Å³/atom. Energy +5.0 meV/atom.

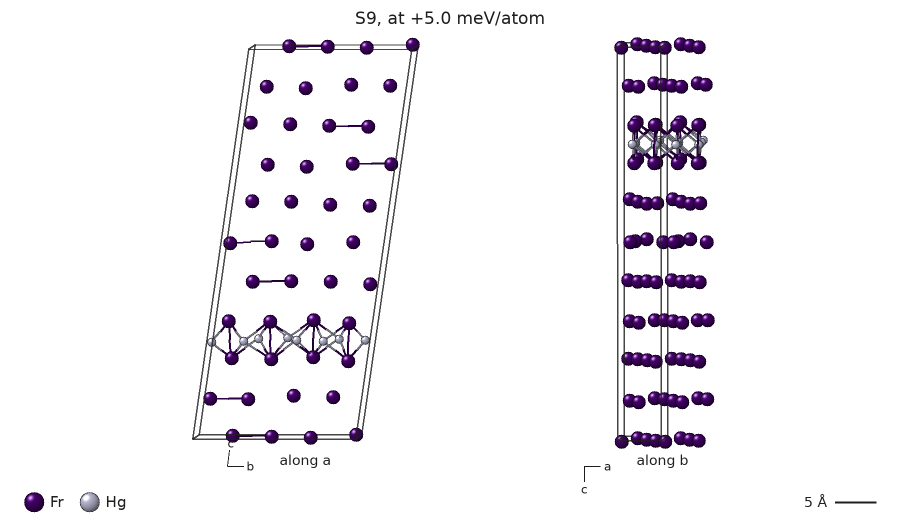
S9, at +5.0 meV/atom, seen along a (left) and along b (right), with its conventional cell outlined.

S10, with 48 atoms in the cell that was calculated:
P1; a 5.331, b 21.362, c 45.707, α 86.9, β 88.5, γ 85.4
Fr 0.433 0.529 0.004
Fr 0.717 0.783 0.013
Fr 0.123 0.668 0.909
Fr 0.348 0.914 0.909
Fr 0.765 0.800 0.806
Fr 0.528 0.551 0.805
Fr 0.402 0.930 0.703
Fr 0.183 0.685 0.703
Fr 0.565 0.565 0.605
Fr 0.828 0.818 0.599
Fr 0.208 0.697 0.502
Fr 0.478 0.952 0.496
Fr 0.838 0.833 0.398
Fr 0.550 0.576 0.408
Fr 0.707 0.053 0.288
Fr 0.337 0.858 0.289
Fr 0.964 0.742 0.211
Fr 0.561 0.501 0.196
Fr 0.316 0.889 0.118
Fr 0.026 0.637 0.106
Fr 0.924 0.027 0.013
Fr 0.167 0.277 0.000
Fr 0.558 0.157 0.906
Fr 0.846 0.414 0.903
Fr 0.228 0.292 0.806
Fr 0.979 0.042 0.805
Fr 0.905 0.429 0.706
Fr 0.632 0.175 0.705
Fr 0.050 0.062 0.601
Fr 0.292 0.310 0.606
Fr 0.705 0.198 0.502
Fr 0.946 0.446 0.507
Fr 0.347 0.336 0.404
Fr 0.136 0.092 0.394
Fr 0.556 0.468 0.299
Fr 0.134 0.260 0.293
Fr 0.160 0.284 0.188
Fr 0.741 0.065 0.183
Fr 0.714 0.381 0.092
Fr 0.976 0.659 0.312
Hg 0.033 0.558 0.249
Hg 0.817 0.920 0.235
Hg 0.508 0.626 0.254
Hg 0.321 0.921 0.207
Hg 0.201 0.134 0.237
Hg 0.620 0.343 0.243
Hg 0.677 0.202 0.239
Hg 0.091 0.415 0.245
Fr has 0 to 10 neighbours at 3.67–5.19 Å (uncounted ones from 4.92); Hg has 6 to 9 neighbours at 2.95–4.39 Å (uncounted ones from 3.02).
Volume 107.92 Å³/atom. Energy +5.1 meV/atom.

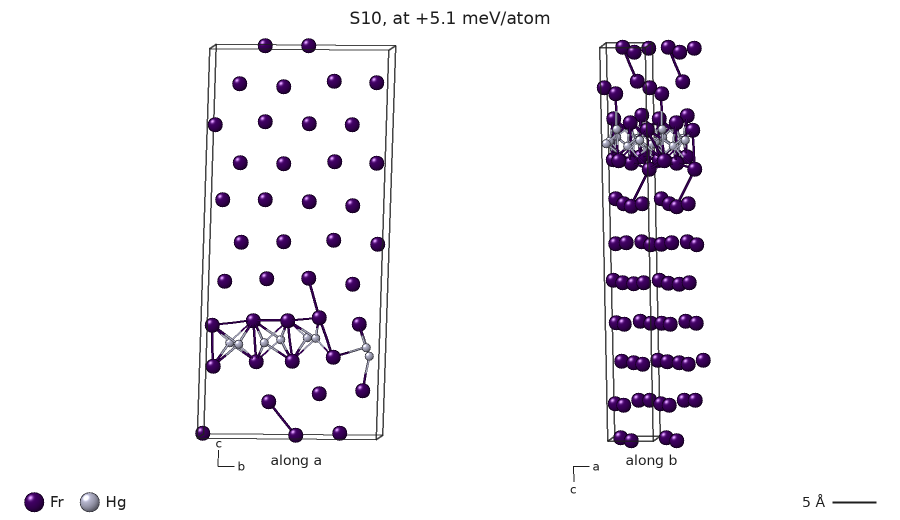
S10, at +5.1 meV/atom, seen along a (left) and along b (right), with its conventional cell outlined.

S11, with 48 atoms in the cell that was calculated:
P1; a 5.350, b 21.688, c 44.563, α 82.7, β 89.9, γ 84.5
Fr 0.873 0.261 0.639
Fr 0.176 0.443 0.551
Fr 0.823 0.598 0.743
Fr 0.915 0.189 0.844
Fr 0.327 0.043 0.952
Fr 0.438 0.641 0.054
Fr 0.796 0.489 0.155
Fr 0.425 0.589 0.257
Fr 0.845 0.433 0.361
Fr 0.622 0.559 0.460
Fr 0.303 0.331 0.453
Fr 0.038 0.702 0.578
Fr 0.520 0.523 0.638
Fr 0.546 0.342 0.744
Fr 0.191 0.444 0.846
Fr 0.552 0.290 0.947
Fr 0.711 0.895 0.057
Fr 0.068 0.742 0.157
Fr 0.699 0.842 0.260
Fr 0.088 0.676 0.358
Fr 0.012 0.772 0.460
Fr 0.499 0.806 0.652
Fr 0.285 0.090 0.738
Fr 0.436 0.691 0.851
Fr 0.803 0.539 0.952
Fr 0.950 0.144 0.054
Fr 0.346 0.996 0.160
Fr 0.967 0.094 0.267
Fr 0.364 0.924 0.364
Fr 0.905 0.027 0.459
Fr 0.465 0.880 0.534
Fr 0.843 0.182 0.526
Fr 0.394 0.030 0.609
Fr 0.079 0.845 0.755
Fr 0.710 0.946 0.850
Fr 0.081 0.794 0.953
Fr 0.164 0.387 0.053
Fr 0.558 0.240 0.159
Fr 0.191 0.341 0.260
Fr 0.344 0.184 0.375
Hg 0.622 0.571 0.550
Hg 0.095 0.614 0.514
Hg 0.549 0.694 0.513
Hg 0.395 0.056 0.520
Hg 0.961 0.897 0.595
Hg 0.913 0.004 0.547
Hg 0.844 0.205 0.438
Hg 0.360 0.156 0.464
Fr has 0 to 13 neighbours at 3.61–5.09 Å (uncounted ones from 4.39); Hg has 5 to 8 neighbours at 2.96–4.39 Å (uncounted ones from 3.03).
Volume 106.34 Å³/atom. Energy +5.1 meV/atom.

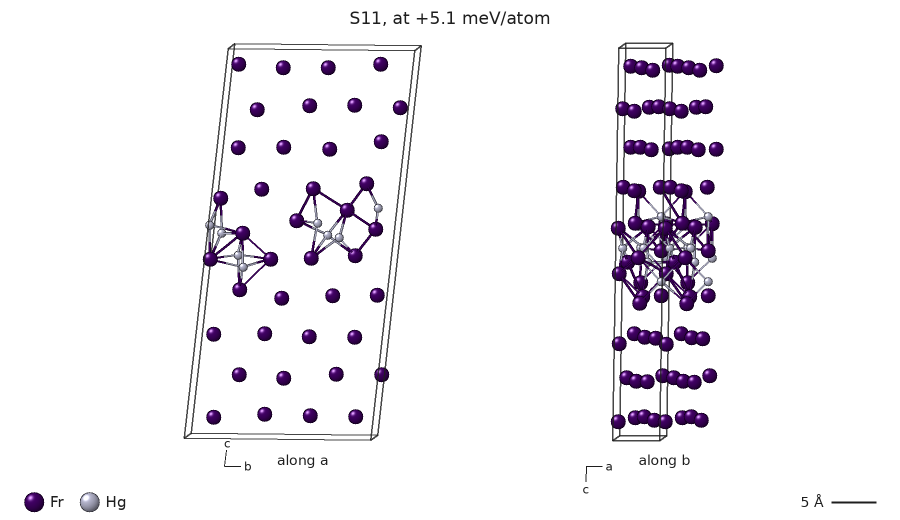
S11, at +5.1 meV/atom, seen along a (left) and along b (right), with its conventional cell outlined.

S12, with 48 atoms in the cell that was calculated:
P1; a 5.350, b 20.888, c 47.364, α 79.3, β 87.8, γ 87.1
Fr 0.474 0.445 0.009
Fr 0.265 0.202 0.012
Fr 0.391 0.862 0.908
Fr 0.128 0.611 0.907
Fr 0.796 0.778 0.807
Fr 0.059 0.030 0.809
Fr 0.219 0.694 0.705
Fr 0.465 0.943 0.707
Fr 0.119 0.103 0.604
Fr 0.890 0.857 0.604
Fr 0.542 0.016 0.500
Fr 0.321 0.771 0.502
Fr 0.967 0.933 0.395
Fr 0.231 0.185 0.403
Fr 0.495 0.352 0.300
Fr 0.025 0.133 0.292
Fr 0.940 0.080 0.200
Fr 0.499 0.407 0.198
Fr 0.545 0.042 0.106
Fr 0.858 0.287 0.113
Fr 0.979 0.947 0.008
Fr 0.723 0.696 0.007
Fr 0.894 0.364 0.907
Fr 0.664 0.116 0.910
Fr 0.302 0.280 0.805
Fr 0.548 0.529 0.805
Fr 0.702 0.191 0.705
Fr 0.967 0.445 0.704
Fr 0.648 0.608 0.604
Fr 0.373 0.353 0.605
Fr 0.049 0.515 0.506
Fr 0.798 0.267 0.504
Fr 0.468 0.432 0.405
Fr 0.710 0.677 0.406
Fr 0.437 0.803 0.307
Fr 0.973 0.570 0.308
Fr 0.003 0.621 0.206
Fr 0.501 0.842 0.206
Fr 0.016 0.545 0.105
Fr 0.262 0.792 0.106
Hg 0.443 0.218 0.177
Hg 0.509 0.232 0.242
Hg 0.014 0.310 0.250
Hg 0.943 0.260 0.196
Hg 0.001 0.455 0.253
Hg 0.494 0.525 0.256
Hg 0.482 0.672 0.258
Hg 0.973 0.738 0.258
Fr has 0 to 10 neighbours at 3.72–5.19 Å (uncounted ones from 4.40); Hg has 6 to 9 neighbours at 2.93–4.54 Å (uncounted ones from 3.05).
Volume 108.16 Å³/atom. Energy +5.1 meV/atom.

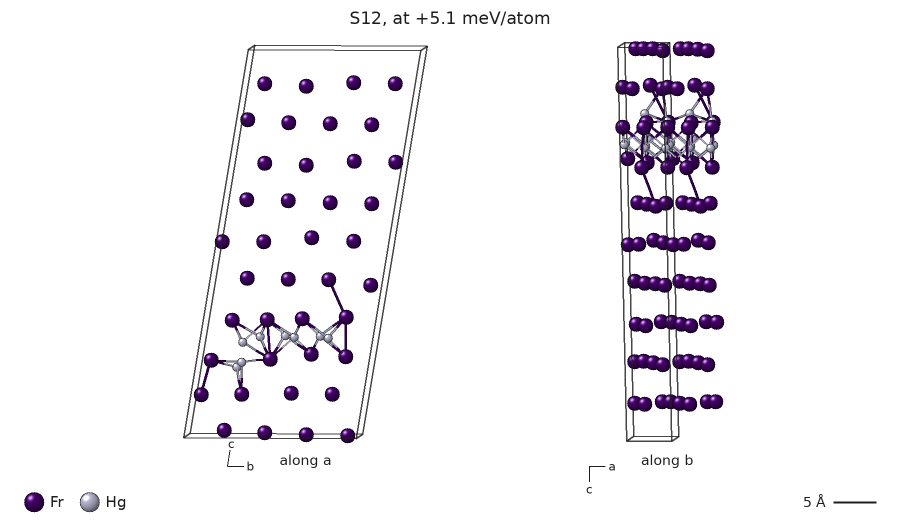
S12, at +5.1 meV/atom, seen along a (left) and along b (right), with its conventional cell outlined.

S13, with 48 atoms in the cell that was calculated:
P1; a 5.359, b 20.793, c 47.564, α 79.0, β 87.4, γ 87.2
Fr 0.440 0.463 0.004
Fr 0.209 0.215 0.004
Fr 0.380 0.879 0.902
Fr 0.112 0.626 0.903
Fr 0.797 0.790 0.803
Fr 0.056 0.042 0.802
Fr 0.232 0.706 0.701
Fr 0.472 0.954 0.702
Fr 0.130 0.116 0.599
Fr 0.901 0.870 0.600
Fr 0.546 0.033 0.496
Fr 0.338 0.791 0.496
Fr 0.974 0.958 0.391
Fr 0.214 0.203 0.402
Fr 0.495 0.384 0.304
Fr 0.417 0.159 0.287
Fr 0.972 0.096 0.205
Fr 0.525 0.419 0.203
Fr 0.532 0.049 0.104
Fr 0.780 0.298 0.107
Fr 0.964 0.967 0.002
Fr 0.696 0.714 0.001
Fr 0.873 0.378 0.902
Fr 0.641 0.132 0.902
Fr 0.308 0.294 0.799
Fr 0.549 0.541 0.801
Fr 0.720 0.204 0.699
Fr 0.989 0.458 0.699
Fr 0.671 0.624 0.598
Fr 0.399 0.369 0.600
Fr 0.073 0.537 0.501
Fr 0.809 0.285 0.500
Fr 0.472 0.456 0.401
Fr 0.734 0.707 0.402
Fr 0.426 0.836 0.305
Fr 0.973 0.599 0.306
Fr 0.999 0.645 0.204
Fr 0.466 0.863 0.204
Fr 0.037 0.551 0.103
Fr 0.276 0.800 0.099
Hg 0.951 0.017 0.288
Hg 0.945 0.914 0.252
Hg 0.457 0.999 0.254
Hg 0.016 0.328 0.255
Hg 0.006 0.476 0.253
Hg 0.495 0.549 0.254
Hg 0.477 0.696 0.256
Hg 0.963 0.767 0.256
Fr has 0 to 9 neighbours at 3.75–5.18 Å (uncounted ones from 4.41); Hg has 5 to 9 neighbours at 3.00–4.74 Å (uncounted ones from 3.07).
Volume 108.18 Å³/atom. Energy +5.9 meV/atom.

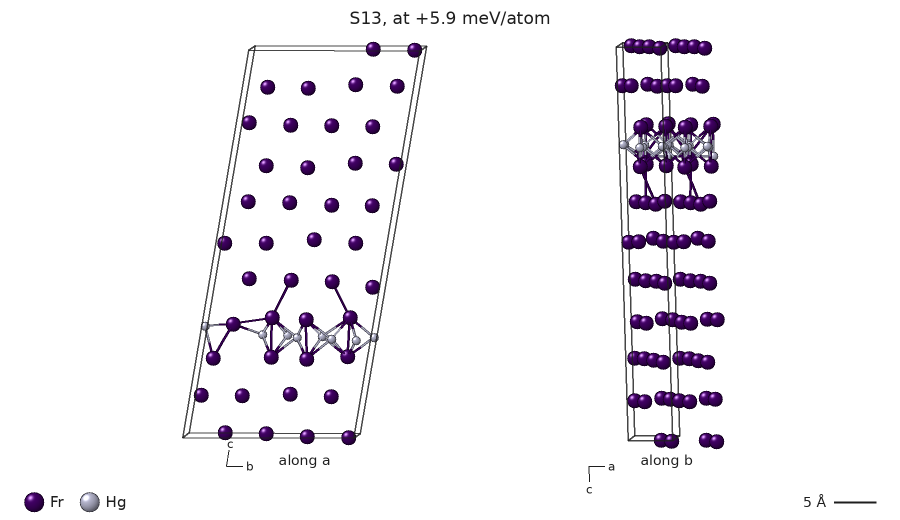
S13, at +5.9 meV/atom, seen along a (left) and along b (right), with its conventional cell outlined.

S14, with 48 atoms in the cell that was calculated:
P1; a 5.334, b 21.882, c 46.792, α 92.5, β 91.4, γ 96.2
Fr 0.048 0.553 0.002
Fr 0.185 0.822 0.001
Fr 0.738 0.687 0.098
Fr 0.534 0.931 0.102
Fr 0.166 0.815 0.201
Fr 0.418 0.565 0.201
Fr 0.552 0.947 0.298
Fr 0.798 0.697 0.298
Fr 0.487 0.573 0.397
Fr 0.250 0.821 0.401
Fr 0.835 0.713 0.503
Fr 0.578 0.965 0.504
Fr 0.319 0.838 0.609
Fr 0.593 0.583 0.594
Fr 0.319 0.042 0.719
Fr 0.724 0.847 0.722
Fr 0.149 0.690 0.782
Fr 0.559 0.487 0.797
Fr 0.733 0.879 0.836
Fr 0.018 0.667 0.892
Fr 0.848 0.064 0.998
Fr 0.570 0.300 0.005
Fr 0.256 0.184 0.100
Fr 0.020 0.434 0.104
Fr 0.675 0.314 0.200
Fr 0.935 0.062 0.201
Fr 0.050 0.447 0.296
Fr 0.311 0.195 0.297
Fr 0.995 0.072 0.401
Fr 0.745 0.322 0.399
Fr 0.375 0.206 0.497
Fr 0.112 0.458 0.493
Fr 0.860 0.334 0.598
Fr 0.061 0.094 0.606
Fr 0.509 0.447 0.694
Fr 0.920 0.243 0.706
Fr 0.960 0.282 0.808
Fr 0.359 0.078 0.821
Fr 0.305 0.420 0.909
Fr 0.109 0.652 0.685
Hg 0.069 0.536 0.742
Hg 0.272 0.922 0.776
Hg 0.599 0.602 0.738
Hg 0.805 0.987 0.774
Hg 0.874 0.126 0.766
Hg 0.476 0.331 0.753
Hg 0.407 0.195 0.762
Hg 0.005 0.399 0.749
Fr has 0 to 10 neighbours at 3.75–5.20 Å (uncounted ones from 5.06); Hg has 8 or 9 neighbours at 3.01–4.14 Å (uncounted ones from 3.04).
Volume 112.98 Å³/atom. Energy +6.4 meV/atom.

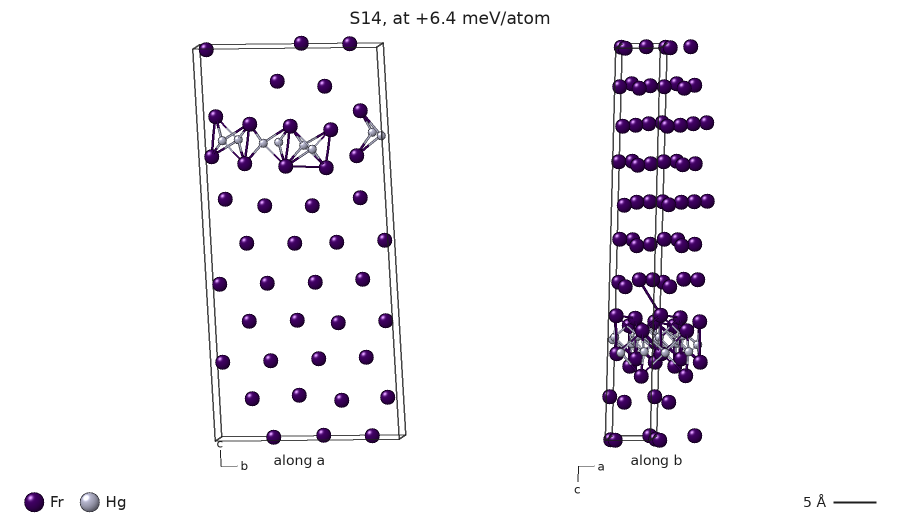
S14, at +6.4 meV/atom, seen along a (left) and along b (right), with its conventional cell outlined.

S15, with 48 atoms in the cell that was calculated:
P1; a 5.354, b 21.099, c 47.562, α 82.0, β 88.0, γ 86.4
Fr 0.523 0.709 0.419
Fr 0.777 0.377 0.810
Fr 0.912 0.521 0.202
Fr 0.096 0.681 0.614
Fr 0.985 0.581 0.004
Fr 0.386 0.480 0.906
Fr 0.976 0.109 0.295
Fr 0.708 0.783 0.707
Fr 0.798 0.921 0.107
Fr 0.227 0.829 0.006
Fr 0.112 0.225 0.908
Fr 0.485 0.535 0.514
Fr 0.449 0.530 0.713
Fr 0.572 0.676 0.105
Fr 0.498 0.750 0.517
Fr 0.978 0.941 0.398
Fr 0.539 0.131 0.806
Fr 0.140 0.765 0.207
Fr 0.408 0.944 0.601
Fr 0.945 0.944 0.499
Fr 0.430 0.174 0.392
Fr 0.309 0.885 0.805
Fr 0.409 0.020 0.203
Fr 0.638 0.191 0.604
Fr 0.451 0.073 0.007
Fr 0.881 0.979 0.906
Fr 0.620 0.624 0.310
Fr 0.205 0.283 0.708
Fr 0.322 0.426 0.103
Fr 0.719 0.327 0.005
Fr 0.650 0.733 0.905
Fr 0.276 0.364 0.299
Fr 0.969 0.036 0.704
Fr 0.057 0.174 0.104
Fr 0.408 0.142 0.495
Fr 0.821 0.419 0.404
Fr 0.056 0.633 0.808
Fr 0.660 0.271 0.201
Fr 0.890 0.440 0.613
Fr 0.876 0.344 0.498
Hg 0.451 0.017 0.444
Hg 0.012 0.659 0.477
Hg 0.998 0.800 0.459
Hg 0.480 0.873 0.452
Hg 0.012 0.532 0.458
Hg 0.935 0.088 0.443
Hg 0.899 0.233 0.443
Hg 0.381 0.298 0.444
Fr has 0 to 11 neighbours at 3.72–5.10 Å (uncounted ones from 4.10); Hg has 5 to 8 neighbours at 2.93–4.25 Å (uncounted ones from 3.01).
Volume 110.57 Å³/atom. Energy +6.5 meV/atom.

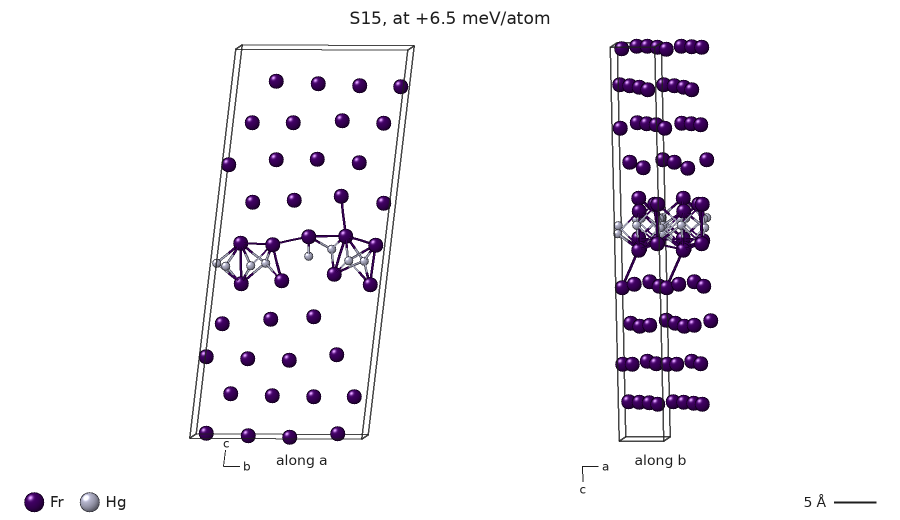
S15, at +6.5 meV/atom, seen along a (left) and along b (right), with its conventional cell outlined.

S16, with 48 atoms in the cell that was calculated:
P1; a 5.322, b 20.603, c 47.603, α 100.9, β 91.2, γ 92.3
Fr 0.913 0.961 0.996
Fr 0.144 0.712 0.993
Fr 0.037 0.379 0.098
Fr 0.308 0.125 0.098
Fr 0.681 0.292 0.198
Fr 0.416 0.545 0.199
Fr 0.314 0.207 0.299
Fr 0.064 0.457 0.299
Fr 0.467 0.621 0.402
Fr 0.703 0.373 0.401
Fr 0.114 0.537 0.505
Fr 0.338 0.291 0.503
Fr 0.759 0.456 0.608
Fr 0.498 0.707 0.604
Fr 0.238 0.337 0.701
Fr 0.511 0.615 0.701
Fr 0.783 0.626 0.795
Fr 0.087 0.898 0.798
Fr 0.782 0.542 0.894
Fr 0.494 0.798 0.890
Fr 0.406 0.461 0.997
Fr 0.668 0.212 0.000
Fr 0.551 0.876 0.097
Fr 0.780 0.629 0.096
Fr 0.181 0.793 0.200
Fr 0.940 0.041 0.199
Fr 0.815 0.709 0.302
Fr 0.568 0.958 0.301
Fr 0.942 0.125 0.401
Fr 0.198 0.875 0.403
Fr 0.569 0.045 0.503
Fr 0.852 0.789 0.503
Fr 0.209 0.959 0.598
Fr 0.951 0.212 0.604
Fr 0.062 0.868 0.697
Fr 0.647 0.101 0.700
Fr 0.646 0.137 0.801
Fr 0.242 0.379 0.803
Fr 0.258 0.050 0.897
Fr 0.052 0.292 0.900
Hg 0.566 0.807 0.745
Hg 0.240 0.503 0.752
Hg 0.057 0.737 0.744
Hg 0.734 0.434 0.753
Hg 0.701 0.276 0.752
Hg 0.122 0.040 0.749
Hg 0.173 0.200 0.751
Hg 0.598 0.963 0.748
Fr has 0 to 8 neighbours at 3.79–5.19 Å (uncounted ones from 4.96); Hg has 7 neighbours at 3.00–4.11 Å (uncounted ones from 3.15).
Volume 106.66 Å³/atom. Energy +6.5 meV/atom.

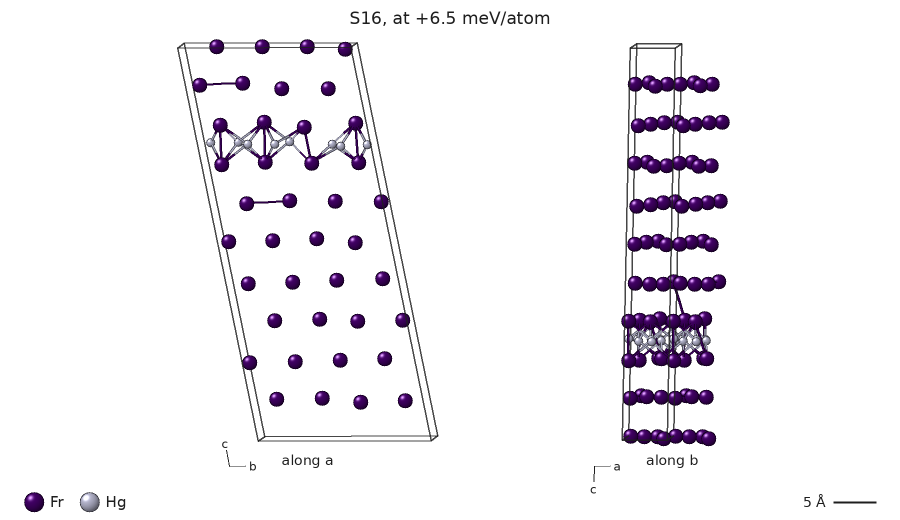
S16, at +6.5 meV/atom, seen along a (left) and along b (right), with its conventional cell outlined.

S17, with 48 atoms in the cell that was calculated:
P1; a 5.317, b 20.180, c 48.754, α 80.4, β 88.6, γ 89.4
Fr 0.028 0.967 0.999
Fr 0.759 0.714 0.000
Fr 0.930 0.379 0.902
Fr 0.688 0.131 0.901
Fr 0.337 0.293 0.801
Fr 0.574 0.541 0.801
Fr 0.732 0.206 0.702
Fr 0.981 0.456 0.700
Fr 0.274 0.789 0.500
Fr 0.627 0.622 0.600
Fr 0.011 0.537 0.500
Fr 0.381 0.372 0.602
Fr 0.278 0.288 0.500
Fr 0.446 0.453 0.400
Fr 0.790 0.361 0.300
Fr 0.298 0.631 0.300
Fr 0.324 0.660 0.202
Fr 0.835 0.901 0.202
Fr 0.128 0.555 0.103
Fr 0.363 0.805 0.093
Fr 0.518 0.464 0.004
Fr 0.285 0.216 0.003
Fr 0.420 0.878 0.901
Fr 0.161 0.626 0.902
Fr 0.819 0.789 0.801
Fr 0.081 0.042 0.802
Fr 0.227 0.705 0.700
Fr 0.475 0.954 0.702
Fr 0.119 0.119 0.603
Fr 0.878 0.872 0.600
Fr 0.530 0.039 0.500
Fr 0.677 0.700 0.399
Fr 0.923 0.952 0.398
Fr 0.174 0.201 0.398
Fr 0.815 0.866 0.296
Fr 0.332 0.099 0.299
Fr 0.345 0.148 0.199
Fr 0.822 0.405 0.207
Fr 0.610 0.051 0.100
Fr 0.868 0.300 0.106
Hg 0.324 0.800 0.250
Hg 0.815 0.563 0.253
Hg 0.820 0.722 0.250
Hg 0.316 0.488 0.253
Hg 0.327 0.278 0.252
Hg 0.836 0.047 0.249
Hg 0.833 0.204 0.251
Hg 0.332 0.969 0.249
Fr has 0 to 7 neighbours at 3.81–5.20 Å (uncounted ones from 4.03); Hg has 7 or 8 neighbours at 3.04–4.33 Å (uncounted ones from 3.12).
Volume 107.43 Å³/atom. Energy +6.6 meV/atom.

S18, with 48 atoms in the cell that was calculated:
P1; a 5.361, b 21.118, c 46.368, α 80.0, β 89.3, γ 86.0
Fr 0.037 0.964 0.999
Fr 0.773 0.710 0.002
Fr 0.931 0.375 0.903
Fr 0.667 0.125 0.898
Fr 0.319 0.289 0.799
Fr 0.549 0.535 0.799
Fr 0.707 0.201 0.697
Fr 0.945 0.449 0.697
Fr 0.565 0.608 0.593
Fr 0.346 0.363 0.594
Fr 0.967 0.522 0.488
Fr 0.728 0.271 0.494
Fr 0.355 0.424 0.390
Fr 0.534 0.680 0.380
Fr 0.785 0.295 0.301
Fr 0.064 0.536 0.287
Fr 0.540 0.667 0.203
Fr 0.971 0.895 0.194
Fr 0.168 0.551 0.110
Fr 0.411 0.804 0.099
Fr 0.562 0.466 0.004
Fr 0.272 0.210 0.000
Fr 0.408 0.873 0.899
Fr 0.171 0.625 0.899
Fr 0.795 0.785 0.796
Fr 0.047 0.036 0.796
Fr 0.168 0.694 0.696
Fr 0.428 0.946 0.695
Fr 0.087 0.110 0.596
Fr 0.795 0.853 0.595
Fr 0.452 0.015 0.498
Fr 0.199 0.768 0.490
Fr 0.866 0.930 0.394
Fr 0.100 0.172 0.400
Fr 0.940 0.862 0.297
Fr 0.354 0.073 0.299
Fr 0.332 0.127 0.194
Fr 0.786 0.355 0.202
Fr 0.643 0.048 0.102
Fr 0.891 0.298 0.099
Hg 0.041 0.681 0.322
Hg 0.480 0.812 0.246
Hg 0.539 0.684 0.290
Hg 0.016 0.728 0.252
Hg 0.312 0.240 0.250
Hg 0.884 0.028 0.245
Hg 0.830 0.175 0.248
Hg 0.415 0.958 0.244
Fr has 0 to 10 neighbours at 3.70–5.14 Å (uncounted ones from 4.52); Hg has 4 to 10 neighbours at 3.00–4.82 Å (uncounted ones from 3.04).
Volume 107.42 Å³/atom. Energy +6.7 meV/atom.

S19, with 48 atoms in the cell that was calculated:
P1; a 5.328, b 21.688, c 45.680, α 92.5, β 90.3, γ 95.5
Fr 0.484 0.546 0.997
Fr 0.218 0.797 0.986
Fr 0.819 0.680 0.091
Fr 0.582 0.928 0.086
Fr 0.193 0.811 0.190
Fr 0.449 0.560 0.191
Fr 0.592 0.938 0.293
Fr 0.811 0.693 0.292
Fr 0.469 0.568 0.387
Fr 0.195 0.823 0.396
Fr 0.874 0.696 0.489
Fr 0.586 0.955 0.502
Fr 0.197 0.787 0.584
Fr 0.457 0.553 0.586
Fr 0.286 0.039 0.741
Fr 0.686 0.851 0.752
Fr 0.125 0.689 0.794
Fr 0.537 0.491 0.803
Fr 0.694 0.891 0.872
Fr 0.887 0.661 0.894
Fr 0.960 0.043 0.982
Fr 0.727 0.295 0.994
Fr 0.370 0.172 0.089
Fr 0.105 0.425 0.095
Fr 0.747 0.303 0.192
Fr 0.984 0.054 0.191
Fr 0.095 0.437 0.289
Fr 0.370 0.183 0.293
Fr 0.989 0.066 0.395
Fr 0.722 0.318 0.389
Fr 0.356 0.202 0.490
Fr 0.089 0.451 0.487
Fr 0.727 0.956 0.642
Fr 0.097 0.150 0.596
Fr 0.497 0.450 0.697
Fr 0.889 0.238 0.714
Fr 0.895 0.296 0.818
Fr 0.311 0.096 0.843
Fr 0.182 0.416 0.904
Fr 0.096 0.667 0.691
Hg 0.050 0.541 0.747
Hg 0.237 0.931 0.806
Hg 0.578 0.607 0.744
Hg 0.767 0.996 0.801
Hg 0.832 0.132 0.784
Hg 0.439 0.335 0.760
Hg 0.362 0.200 0.775
Hg 0.976 0.403 0.754
Fr has 0 to 10 neighbours at 3.75–5.18 Å; Hg has 7 to 9 neighbours at 3.01–4.24 Å (uncounted ones from 3.05).
Volume 109.35 Å³/atom. Energy +6.7 meV/atom.

S20, with 24 atoms in the cell that was calculated:
P1; a 5.319, b 10.603, c 46.505, α 92.3, β 93.1, γ 102.1
Fr 0.900 0.221 0.633
Fr 0.687 0.492 0.734
Fr 0.497 0.774 0.835
Fr 0.798 0.560 0.938
Fr 0.592 0.845 0.040
Fr 0.385 0.128 0.142
Fr 0.675 0.904 0.244
Fr 0.988 0.687 0.347
Fr 0.213 0.968 0.549
Fr 0.673 0.994 0.450
Fr 0.989 0.491 0.538
Fr 0.124 0.708 0.635
Fr 0.223 0.003 0.735
Fr 0.003 0.276 0.836
Fr 0.292 0.058 0.938
Fr 0.087 0.343 0.040
Fr 0.885 0.627 0.141
Fr 0.195 0.410 0.244
Fr 0.480 0.184 0.343
Fr 0.458 0.499 0.445
Hg 0.596 0.744 0.510
Hg 0.502 0.463 0.601
Hg 0.084 0.747 0.480
Hg 0.605 0.715 0.574
Fr has 0 to 11 neighbours at 3.83–5.20 Å; Hg has 7 to 9 neighbours at 2.96–4.06 Å.
Volume 106.58 Å³/atom. Energy +6.7 meV/atom.

S21, with 48 atoms in the cell that was calculated:
P1; a 5.286, b 21.235, c 47.349, α 100.9, β 92.6, γ 93.2
Fr 0.602 0.438 0.998
Fr 0.880 0.182 0.994
Fr 0.743 0.859 0.101
Fr 0.035 0.603 0.100
Fr 0.442 0.772 0.199
Fr 0.178 0.026 0.203
Fr 0.115 0.689 0.300
Fr 0.874 0.938 0.301
Fr 0.323 0.102 0.404
Fr 0.542 0.856 0.403
Fr 0.996 0.022 0.509
Fr 0.182 0.782 0.509
Fr 0.619 0.939 0.616
Fr 0.812 0.194 0.601
Fr 0.071 0.364 0.703
Fr 0.522 0.152 0.700
Fr 0.590 0.198 0.807
Fr 0.140 0.414 0.805
Fr 0.534 0.034 0.890
Fr 0.111 0.823 0.813
Fr 0.085 0.940 0.998
Fr 0.343 0.693 0.004
Fr 0.289 0.350 0.098
Fr 0.508 0.106 0.100
Fr 0.943 0.274 0.204
Fr 0.710 0.519 0.200
Fr 0.619 0.191 0.306
Fr 0.352 0.443 0.305
Fr 0.757 0.613 0.405
Fr 0.022 0.360 0.405
Fr 0.433 0.529 0.505
Fr 0.706 0.273 0.499
Fr 0.129 0.436 0.600
Fr 0.836 0.691 0.606
Fr 0.137 0.800 0.704
Fr 0.600 0.579 0.700
Fr 0.647 0.618 0.803
Fr 0.558 0.978 0.763
Fr 0.848 0.519 0.902
Fr 0.608 0.770 0.909
Hg 0.010 0.997 0.701
Hg 0.055 0.105 0.751
Hg 0.067 0.246 0.754
Hg 0.585 0.317 0.754
Hg 0.604 0.459 0.752
Hg 0.114 0.530 0.751
Hg 0.121 0.675 0.753
Hg 0.629 0.743 0.754
Fr has 0 to 12 neighbours at 3.76–5.20 Å (uncounted ones from 4.30); Hg has 7 to 9 neighbours at 2.96–4.36 Å (uncounted ones from 3.05).
Volume 108.37 Å³/atom. Energy +6.8 meV/atom.

S36, with 48 atoms in the cell that was calculated:
P1; a 5.347, b 10.585, c 95.296, α 89.9, β 88.5, γ 78.0
Fr 0.173 0.828 0.668
Fr 0.082 0.555 0.622
Fr 0.319 0.808 0.574
Fr 0.096 0.546 0.525
Fr 0.963 0.381 0.990
Fr 0.728 0.128 0.941
Fr 0.001 0.372 0.891
Fr 0.808 0.133 0.842
Fr 0.491 0.224 0.721
Fr 0.989 0.172 0.764
Fr 0.685 0.767 0.710
Fr 0.932 0.339 0.676
Fr 0.559 0.063 0.625
Fr 0.844 0.300 0.574
Fr 0.596 0.047 0.524
Fr 0.460 0.882 0.990
Fr 0.234 0.626 0.941
Fr 0.498 0.873 0.892
Fr 0.235 0.610 0.842
Fr 0.220 0.652 0.753
Fr 0.714 0.393 0.184
Fr 0.647 0.122 0.138
Fr 0.907 0.381 0.090
Fr 0.689 0.133 0.040
Fr 0.363 0.787 0.475
Fr 0.119 0.534 0.426
Fr 0.449 0.762 0.379
Fr 0.253 0.483 0.332
Fr 0.033 0.780 0.240
Fr 0.603 0.673 0.284
Fr 0.233 0.316 0.227
Fr 0.502 0.891 0.192
Fr 0.129 0.629 0.139
Fr 0.418 0.878 0.089
Fr 0.190 0.633 0.040
Fr 0.856 0.289 0.475
Fr 0.630 0.032 0.426
Fr 0.617 0.854 0.796
Fr 0.759 0.991 0.332
Fr 0.748 0.208 0.275
Hg 0.097 0.963 0.731
Hg 0.569 0.059 0.685
Hg 0.603 0.934 0.747
Hg 0.078 0.031 0.700
Hg 0.653 0.508 0.248
Hg 0.118 0.619 0.203
Hg 0.165 0.475 0.262
Hg 0.624 0.589 0.218
Fr has 0 to 11 neighbours at 3.73–5.19 Å (uncounted ones from 4.78); Hg has 6 to 9 neighbours at 2.99–4.12 Å (uncounted ones from 3.03).
Volume 109.89 Å³/atom. Energy +8.7 meV/atom.

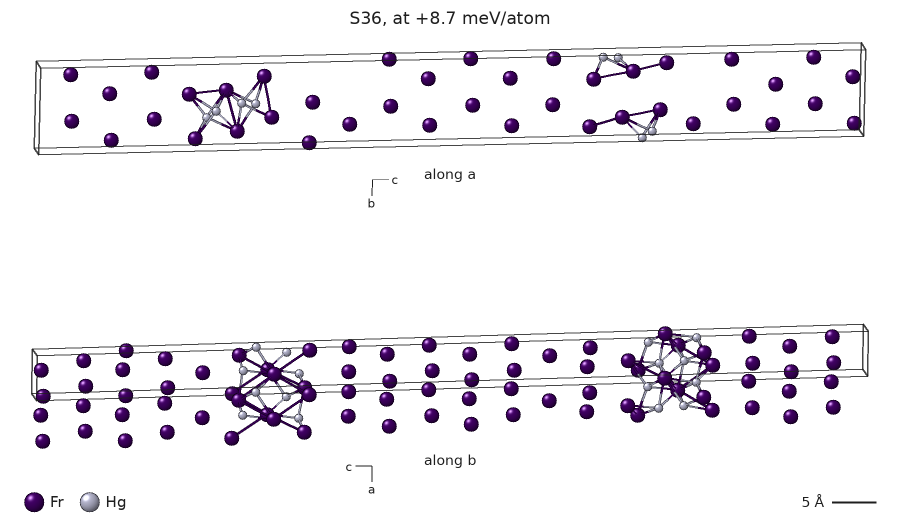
S36, at +8.7 meV/atom, seen along a (above) and along b (below), with its conventional cell outlined.

S95, with 24 atoms in the cell that was calculated:
P1; a 5.378, b 9.670, c 48.696, α 85.3, β 90.0, γ 88.8
Fr 0.090 0.074 0.994
Fr 0.572 0.573 0.994
Fr 0.475 0.243 0.097
Fr 0.951 0.741 0.096
Fr 0.861 0.413 0.199
Fr 0.330 0.911 0.198
Fr 0.246 0.584 0.302
Fr 0.707 0.077 0.301
Fr 0.641 0.744 0.407
Fr 0.052 0.249 0.400
Fr 0.986 0.934 0.505
Fr 0.370 0.441 0.498
Fr 0.372 0.137 0.604
Fr 0.850 0.631 0.606
Fr 0.807 0.276 0.701
Fr 0.322 0.782 0.700
Fr 0.318 0.739 0.795
Fr 0.811 0.240 0.795
Fr 0.706 0.907 0.892
Fr 0.194 0.406 0.892
Hg 0.310 0.089 0.748
Hg 0.812 0.926 0.748
Hg 0.814 0.593 0.747
Hg 0.308 0.429 0.748
Fr has 0 to 7 neighbours at 3.84–5.20 Å; Hg has 7 neighbours at 3.07–3.98 Å (uncounted ones from 3.14).
Volume 105.14 Å³/atom. Energy +12.2 meV/atom.

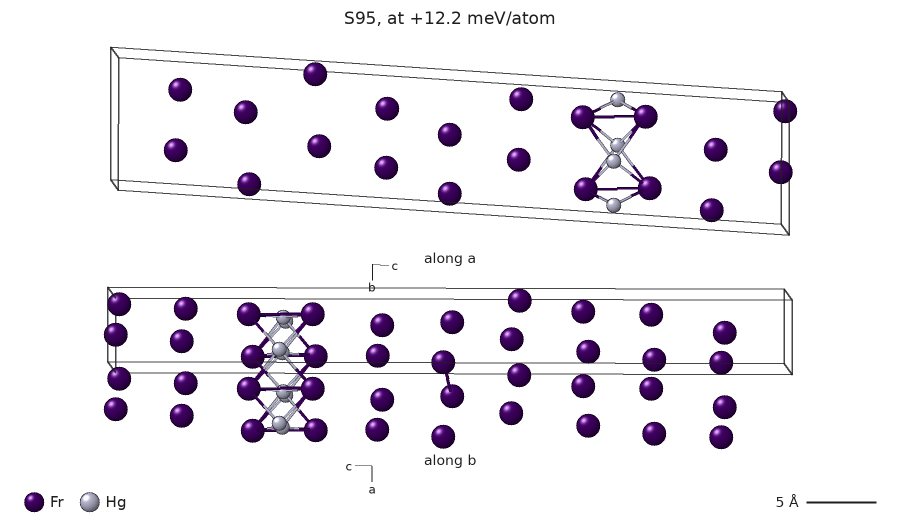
S95, at +12.2 meV/atom, seen along a (above) and along b (below), with its conventional cell outlined.

S142, with 24 atoms in the cell that was calculated:
P1; a 5.362, b 9.719, c 48.258, α 90.5, β 90.0, γ 92.5
Fr 0.940 0.901 0.008
Fr 0.452 0.401 0.008
Fr 0.305 0.685 0.904
Fr 0.828 0.180 0.904
Fr 0.485 0.391 0.803
Fr 0.914 0.886 0.799
Fr 0.556 0.115 0.697
Fr 0.190 0.613 0.706
Fr 0.823 0.851 0.605
Fr 0.236 0.342 0.599
Fr 0.749 0.557 0.500
Fr 0.365 0.060 0.494
Fr 0.093 0.311 0.401
Fr 0.691 0.814 0.396
Fr 0.207 0.003 0.304
Fr 0.709 0.494 0.302
Fr 0.705 0.495 0.208
Fr 0.208 0.992 0.207
Fr 0.824 0.197 0.110
Fr 0.317 0.694 0.110
Hg 0.704 0.831 0.255
Hg 0.202 0.325 0.255
Hg 0.205 0.668 0.255
Hg 0.704 0.161 0.255
Fr has 0 to 7 neighbours at 3.82–5.20 Å; Hg has 7 neighbours at 3.05–4.00 Å (uncounted ones from 3.18).
Volume 104.67 Å³/atom. Energy +14.1 meV/atom.

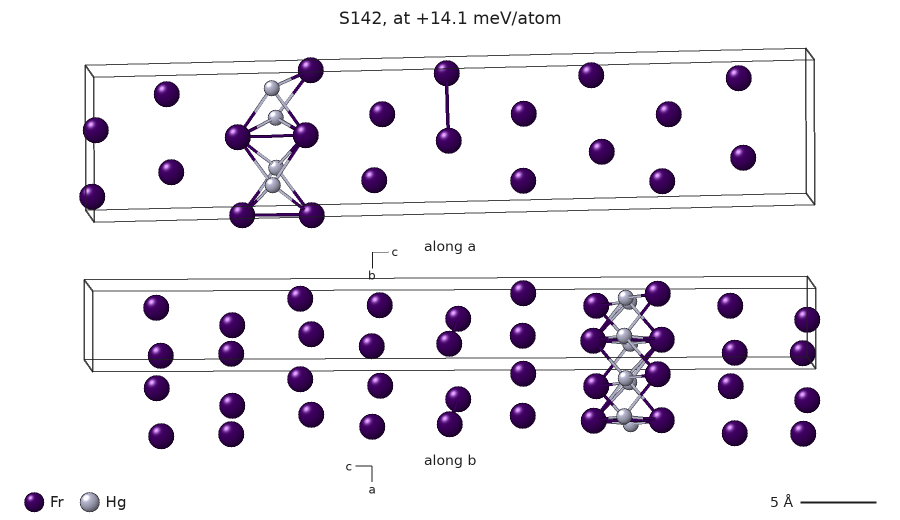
S142, at +14.1 meV/atom, seen along a (above) and along b (below), with its conventional cell outlined.

S147, with 24 atoms in the cell that was calculated:
P1; a 5.426, b 9.503, c 50.185, α 87.9, β 87.6, γ 89.3
Fr 0.728 0.023 0.880
Fr 0.569 0.709 0.979
Fr 0.521 0.150 0.679
Fr 0.386 0.837 0.780
Fr 0.368 0.277 0.481
Fr 0.172 0.963 0.580
Fr 0.253 0.008 0.386
Fr 0.285 0.027 0.293
Fr 0.414 0.395 0.079
Fr 0.276 0.079 0.181
Fr 0.220 0.522 0.879
Fr 0.071 0.209 0.979
Fr 0.044 0.651 0.680
Fr 0.870 0.335 0.779
Fr 0.819 0.782 0.479
Fr 0.704 0.469 0.580
Fr 0.744 0.509 0.385
Fr 0.783 0.526 0.292
Fr 0.916 0.895 0.079
Fr 0.773 0.578 0.180
Hg 0.772 0.852 0.339
Hg 0.771 0.184 0.339
Hg 0.269 0.351 0.339
Hg 0.268 0.686 0.339
Fr has 0 or 7 neighbours at 3.85–4.66 Å; Hg has 6 or 7 neighbours at 3.10–3.95 Å (uncounted ones from 3.13).
Volume 107.64 Å³/atom. Energy +14.3 meV/atom.

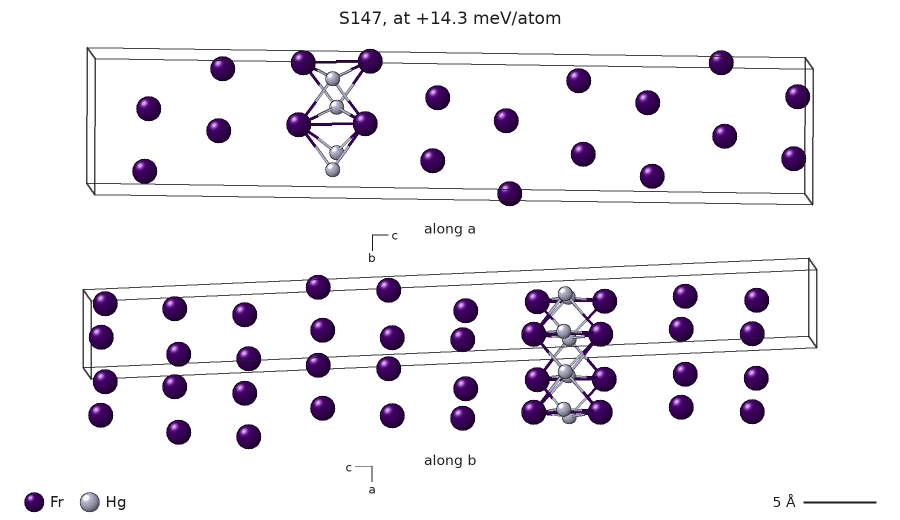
S147, at +14.3 meV/atom, seen along a (above) and along b (below), with its conventional cell outlined.

The lowest state's formation energy from the elements is -0.059 eV per atom. It lies at +8.6 meV/atom against the lowest mixture of the competing phases that were tried. At 0 K in this potential, Fr5Hg is unstable against decomposition into FrHg2 and Fr. In this potential, at 100 K Fr5Hg is unstable, and would split into Fr and FrHg2; at 200 and 300 K it is unstable, and would split into Fr and FrHg; at 450 and 600 K it is within 5 meV/atom of Fr and FrHg, which is taken as too close to call; at 750 K it would not split into Fr and FrHg; at 900 K it is within 5 meV/atom of Fr and Hg gas, which is taken as too close to call. The gases considered don't include Fr vapour, so the hot values may put the products too high, and the crystal too stable.
